# Thermal conductivity of the lattice: K4TaNbVSbO12, polymorph S14

The DFT runs are in VASP (r²SCAN+rVV10).

The nominal charges in K4TaNbVSbO12 are K +1, Ta +5, Nb +5, V +5, Sb +5 and O -2.

The phonons here are calculated in the learned interatomic potential that was used for the structure search.

Phonons carry heat in two ways. Each mode travels as a particle until it is scattered, which gives κ = Σ c·v·v·τ/V from its heat capacity c, group velocity v and lifetime τ. Where branches lie closer together than their widths, heat also passes between them like a wave. That second part, the coherence, comes from the terms of the Green–Kubo formula that join two different branches at one wave vector, each weighted by a Lorentzian of their difference in frequency with the sum of their widths. It is negligible in simple crystals, but its share grows with temperature, and it can dominate in large or soft cells. Both need the modes' widths, and so the cubic part of the energy.

Polymorph S14's values are those of ordering S39 (Cm, 60 atoms) alone. It stands for 100% of the weight at 300 K, which is its own and that of any other orderings that weren't calculated and are assigned to it. It is periodic, so disorder among the sites isn't included.

## Polymorph S14

The structure (60 atoms in the primitive cell) is at rest in the potential, and its harmonic constants come from a supercell of 3480 atoms.

### How anharmonic it is

Six supercells were drawn at each temperature from the harmonic phonons' own distribution of displacements, with zero-point motion and without modes under 0.3 THz. The measure is the rms of the force that the harmonic constants miss, over the rms of the whole force. The test's supercell is smaller than the phonons', and has harmonic constants of its own. Perturbation theory is taken here to be rough where that passes 0.4.

| T (K) | All atoms | O | K | V | Nb | Sb | Ta |
| --- | --- | --- | --- | --- | --- | --- | --- |
| 100 | 0.212 | 0.181 | 0.141 | 0.199 | 0.365 | 0.214 | 0.307 |
| 300 | 0.325 | 0.285 | 0.190 | 0.317 | 0.545 | 0.254 | 0.368 |
| 600 | 0.451 | 0.422 | 0.265 | 0.373 | 0.628 | 0.303 | 0.583 |

### Third-order force constants

Each atom of the primitive cell was moved by ±0.03 Å along each axis, together with each atom within 5.08 Å of it, in a supercell of 300 atoms. That took 110,160 supercells. From the force F on a third atom, Φ = −[F(+,+) − F(+,−) − F(−,+) + F(−,−)]/(4h²), where h is the step. The constants were kept for the 74,580 ordered sets of three atoms, the first in the primitive cell, that all lie within that range of one another. They should not depend on the order of the three, and averaging over the orders changed them by 0.42%. They should also sum to zero over any one atom, since moving the whole crystal costs nothing. The cut-off breaks that rule slightly, and restoring it changed them by 2.31%.

### Widths

A mode decays into two others, or merges with one, at a rate given by the golden rule, and its width is that rate over 2π. The sum runs over a mesh of 108 wave vectors, of which 35 are distinct, with tetrahedra for the conservation of energy. Natural isotopes add a width that doesn't depend on temperature. Widths here are full widths in THz, and a lifetime is τ = 1/(2π × width). These are the optical modes at Γ. The rule fails for a mode that is wider than its frequency, and overstates the isotopes' width in a flat branch. No separate long-range electric term is added to the phonons, so the splitting of longitudinal from transverse optical modes is missing at Γ and rough near it.

| Mode | THz | Width at 100 K | 300 K | 600 K | From isotopes | Lifetime at 300 K (ps) |
| --- | --- | --- | --- | --- | --- | --- |
| 4 | 1.43 | 0.2808 | 1.0442 | overdamped | 0.0000 | 0.152 |
| 5 | 1.99 | 0.0148 | 0.0709 | 0.1507 | 0.0000 | 2.24 |
| 6 | 2.14 | 0.0252 | 0.1133 | 0.2386 | 0.0000 | 1.40 |
| 7 | 2.19 | 0.0258 | 0.1087 | 0.2276 | 0.0000 | 1.46 |
| 8 | 2.48 | 0.2498 | 0.8758 | 1.7941 | 0.0000 | 0.182 |
| 9 | 2.52 | 0.1470 | 0.4556 | 0.9175 | 0.0000 | 0.349 |
| 10 | 2.79 | 0.1141 | 0.4393 | 0.9126 | 0.0000 | 0.362 |
| 11 | 3.04 | 0.0367 | 0.1783 | 0.3803 | 0.0000 | 0.893 |
| 12 | 3.23 | 0.0192 | 0.0866 | 0.1834 | 0.0001 | 1.84 |
| 13 | 3.33 | 0.0225 | 0.1093 | 0.2332 | 0.0000 | 1.46 |
| 14 | 3.61 | 0.0253 | 0.1019 | 0.2141 | 0.0000 | 1.56 |
| 15 | 4.10 | 0.0548 | 0.2435 | 0.5161 | 0.0001 | 0.653 |
| 16 | 4.46 | 0.0290 | 0.1289 | 0.2747 | 0.0004 | 1.23 |
| 17 | 4.52 | 0.0729 | 0.2519 | 0.5195 | 0.0004 | 0.631 |
| 18 | 4.57 | 0.0590 | 0.2097 | 0.4333 | 0.0006 | 0.757 |
| 19 | 4.66 | 0.0358 | 0.1450 | 0.3056 | 0.0008 | 1.09 |
| 20 | 4.73 | 0.0232 | 0.1016 | 0.2156 | 0.0008 | 1.55 |
| 21 | 4.74 | 0.0271 | 0.1053 | 0.2206 | 0.0011 | 1.50 |
| 22 | 4.77 | 0.0342 | 0.1348 | 0.2827 | 0.0010 | 1.17 |
| 23 | 4.79 | 0.0206 | 0.0964 | 0.2065 | 0.0007 | 1.64 |
| 24 | 4.86 | 0.0286 | 0.1151 | 0.2426 | 0.0015 | 1.36 |
| 25 | 4.92 | 0.0450 | 0.1611 | 0.3352 | 0.0015 | 0.979 |
| 26 | 4.97 | 0.0239 | 0.0971 | 0.2044 | 0.0030 | 1.59 |
| 27 | 4.97 | 0.0234 | 0.1074 | 0.2292 | 0.0012 | 1.47 |
| 28 | 5.05 | 0.0449 | 0.1599 | 0.3306 | 0.0030 | 0.978 |
| 29 | 5.12 | 0.0366 | 0.1673 | 0.3588 | 0.0022 | 0.939 |
| 30 | 5.14 | 0.0125 | 0.0558 | 0.1194 | 0.0042 | 2.65 |
| 31 | 5.15 | 0.0156 | 0.0687 | 0.1464 | 0.0046 | 2.17 |
| 32 | 5.18 | 0.0201 | 0.0795 | 0.1672 | 0.0042 | 1.90 |
| 33 | 5.22 | 0.0215 | 0.0850 | 0.1780 | 0.0032 | 1.80 |
| 34 | 5.27 | 0.0294 | 0.1114 | 0.2319 | 0.0033 | 1.39 |
| 35 | 5.32 | 0.0087 | 0.0414 | 0.0886 | 0.0064 | 3.33 |
| 36 | 5.32 | 0.0114 | 0.0503 | 0.1072 | 0.0056 | 2.85 |
| 37 | 5.33 | 0.0193 | 0.0752 | 0.1578 | 0.0047 | 1.99 |
| 38 | 5.39 | 0.0216 | 0.0928 | 0.1969 | 0.0034 | 1.66 |
| 39 | 5.45 | 0.0227 | 0.0884 | 0.1854 | 0.0036 | 1.73 |
| 40 | 5.48 | 0.0235 | 0.0900 | 0.1883 | 0.0046 | 1.68 |
| 41 | 5.56 | 0.0133 | 0.0610 | 0.1300 | 0.0017 | 2.54 |
| 42 | 5.57 | 0.0314 | 0.1106 | 0.2295 | 0.0052 | 1.37 |
| 43 | 5.60 | 0.0108 | 0.0539 | 0.1163 | 0.0018 | 2.86 |
| 44 | 5.64 | 0.0148 | 0.0629 | 0.1337 | 0.0029 | 2.42 |
| 45 | 5.64 | 0.0191 | 0.0744 | 0.1571 | 0.0047 | 2.01 |
| 46 | 5.69 | 0.0149 | 0.0656 | 0.1402 | 0.0023 | 2.34 |
| 47 | 5.71 | 0.0139 | 0.0661 | 0.1427 | 0.0019 | 2.34 |
| 48 | 5.74 | 0.0115 | 0.0595 | 0.1296 | 0.0012 | 2.62 |
| 49 | 5.97 | 0.0353 | 0.1234 | 0.2548 | 0.0014 | 1.27 |
| 50 | 5.99 | 0.0227 | 0.0873 | 0.1837 | 0.0008 | 1.81 |
| 51 | 6.03 | 0.0195 | 0.0803 | 0.1716 | 0.0008 | 1.96 |
| 52 | 6.06 | 0.0203 | 0.0876 | 0.1870 | 0.0009 | 1.80 |
| 53 | 6.11 | 0.0148 | 0.0707 | 0.1536 | 0.0012 | 2.21 |
| 54 | 6.15 | 0.0293 | 0.1205 | 0.2554 | 0.0013 | 1.31 |
| 55 | 6.16 | 0.0164 | 0.0652 | 0.1374 | 0.0021 | 2.36 |
| 56 | 6.17 | 0.0235 | 0.0871 | 0.1828 | 0.0020 | 1.79 |
| 57 | 6.24 | 0.0337 | 0.1165 | 0.2420 | 0.0014 | 1.35 |
| 58 | 6.26 | 0.0336 | 0.1463 | 0.3126 | 0.0009 | 1.08 |
| 59 | 6.29 | 0.0318 | 0.1368 | 0.2922 | 0.0008 | 1.16 |
| 60 | 6.31 | 0.0610 | 0.2070 | 0.4297 | 0.0015 | 0.764 |
| 61 | 6.33 | 0.0406 | 0.1517 | 0.3186 | 0.0015 | 1.04 |
| 62 | 6.34 | 0.0403 | 0.1726 | 0.3688 | 0.0007 | 0.918 |
| 63 | 6.40 | 0.0205 | 0.0899 | 0.1931 | 0.0007 | 1.76 |
| 64 | 6.43 | 0.0223 | 0.1019 | 0.2203 | 0.0008 | 1.55 |
| 65 | 6.46 | 0.0349 | 0.1432 | 0.3062 | 0.0009 | 1.10 |
| 66 | 6.47 | 0.1082 | 0.3666 | 0.7618 | 0.0007 | 0.433 |
| 67 | 6.60 | 0.0201 | 0.0860 | 0.1847 | 0.0006 | 1.84 |
| 68 | 6.61 | 0.0489 | 0.1811 | 0.3833 | 0.0014 | 0.872 |
| 69 | 6.62 | 0.0209 | 0.0896 | 0.1922 | 0.0005 | 1.77 |
| 70 | 6.73 | 0.0441 | 0.1598 | 0.3363 | 0.0025 | 0.981 |
| 71 | 6.74 | 0.0220 | 0.0916 | 0.1957 | 0.0005 | 1.73 |
| 72 | 6.80 | 0.0945 | 0.3147 | 0.6504 | 0.0014 | 0.503 |
| 73 | 6.81 | 0.0260 | 0.1069 | 0.2275 | 0.0004 | 1.48 |
| 74 | 6.82 | 0.0644 | 0.2162 | 0.4481 | 0.0021 | 0.729 |
| 75 | 6.89 | 0.0510 | 0.1761 | 0.3681 | 0.0022 | 0.893 |
| 76 | 6.96 | 0.0664 | 0.2115 | 0.4367 | 0.0016 | 0.747 |
| 77 | 7.24 | 0.1056 | 0.3400 | 0.7030 | 0.0007 | 0.467 |
| 78 | 7.28 | 0.0419 | 0.1460 | 0.3062 | 0.0003 | 1.09 |
| 79 | 7.32 | 0.0905 | 0.3014 | 0.6285 | 0.0004 | 0.527 |
| 80 | 7.42 | 0.0368 | 0.1305 | 0.2755 | 0.0003 | 1.22 |
| 81 | 7.47 | 0.1346 | 0.4478 | 0.9329 | 0.0003 | 0.355 |
| 82 | 7.80 | 0.0706 | 0.2391 | 0.5041 | 0.0004 | 0.665 |
| 83 | 7.99 | 0.0942 | 0.3105 | 0.6472 | 0.0003 | 0.512 |
| 84 | 8.11 | 0.1498 | 0.4619 | 0.9517 | 0.0003 | 0.344 |
| 85 | 8.29 | 0.0710 | 0.2438 | 0.5139 | 0.0004 | 0.652 |
| 86 | 8.35 | 0.0965 | 0.3235 | 0.6804 | 0.0003 | 0.492 |
| 87 | 8.39 | 0.1197 | 0.3729 | 0.7688 | 0.0003 | 0.426 |
| 88 | 8.47 | 0.0707 | 0.2396 | 0.5032 | 0.0004 | 0.663 |
| 89 | 8.55 | 0.0613 | 0.1899 | 0.3923 | 0.0005 | 0.836 |
| 90 | 8.56 | 0.1130 | 0.3534 | 0.7319 | 0.0003 | 0.450 |
| 91 | 8.60 | 0.0653 | 0.2084 | 0.4331 | 0.0005 | 0.762 |
| 92 | 8.73 | 0.0507 | 0.1500 | 0.3071 | 0.0004 | 1.06 |
| 93 | 8.80 | 0.0971 | 0.3371 | 0.7220 | 0.0004 | 0.471 |
| 94 | 8.85 | 0.1171 | 0.3797 | 0.7913 | 0.0004 | 0.419 |
| 95 | 8.92 | 0.0390 | 0.1294 | 0.2704 | 0.0004 | 1.23 |
| 96 | 8.98 | 0.0786 | 0.2747 | 0.5861 | 0.0005 | 0.578 |
| 97 | 9.00 | 0.0324 | 0.1017 | 0.2110 | 0.0004 | 1.56 |
| 98 | 9.05 | 0.0497 | 0.1427 | 0.2921 | 0.0003 | 1.11 |
| 99 | 9.12 | 0.0604 | 0.2095 | 0.4539 | 0.0003 | 0.759 |
| 100 | 9.17 | 0.0982 | 0.3237 | 0.6834 | 0.0004 | 0.491 |
| 101 | 9.21 | 0.0372 | 0.1097 | 0.2251 | 0.0006 | 1.44 |
| 102 | 9.22 | 0.0557 | 0.1953 | 0.4245 | 0.0004 | 0.813 |
| 103 | 9.23 | 0.1061 | 0.3211 | 0.6632 | 0.0006 | 0.495 |
| 104 | 9.38 | 0.0349 | 0.0979 | 0.1988 | 0.0006 | 1.61 |
| 105 | 9.40 | 0.0766 | 0.2399 | 0.5045 | 0.0008 | 0.661 |
| 106 | 9.51 | 0.0699 | 0.2460 | 0.5390 | 0.0006 | 0.646 |
| 107 | 9.52 | 0.0520 | 0.1501 | 0.3091 | 0.0008 | 1.05 |
| 108 | 9.73 | 0.0449 | 0.1238 | 0.2516 | 0.0007 | 1.28 |
| 109 | 10.02 | 0.0661 | 0.1758 | 0.3532 | 0.0009 | 0.901 |
| 110 | 10.05 | 0.0544 | 0.1469 | 0.2969 | 0.0008 | 1.08 |
| 111 | 10.16 | 0.0717 | 0.1912 | 0.3864 | 0.0005 | 0.830 |
| 112 | 10.42 | 0.0823 | 0.2313 | 0.4740 | 0.0013 | 0.684 |
| 113 | 10.76 | 0.1151 | 0.3392 | 0.7012 | 0.0006 | 0.468 |
| 114 | 10.78 | 0.1157 | 0.3349 | 0.6883 | 0.0006 | 0.474 |
| 115 | 10.96 | 0.1091 | 0.2681 | 0.5315 | 0.0008 | 0.592 |
| 116 | 10.98 | 0.1401 | 0.4119 | 0.8486 | 0.0008 | 0.386 |
| 117 | 10.99 | 0.1318 | 0.3953 | 0.8162 | 0.0006 | 0.402 |
| 118 | 11.27 | 0.1755 | 0.5426 | 1.1354 | 0.0005 | 0.293 |
| 119 | 11.60 | 0.2858 | 0.8672 | 1.7873 | 0.0005 | 0.183 |
| 120 | 11.76 | 0.0688 | 0.1737 | 0.3539 | 0.0004 | 0.914 |
| 121 | 11.95 | 0.0813 | 0.2044 | 0.4072 | 0.0007 | 0.776 |
| 122 | 12.00 | 0.1078 | 0.2849 | 0.5699 | 0.0005 | 0.558 |
| 123 | 12.09 | 0.0880 | 0.2131 | 0.4209 | 0.0005 | 0.745 |
| 124 | 12.10 | 0.1286 | 0.3452 | 0.6949 | 0.0004 | 0.461 |
| 125 | 12.11 | 0.0822 | 0.2121 | 0.4269 | 0.0005 | 0.749 |
| 126 | 12.14 | 0.0919 | 0.2445 | 0.4923 | 0.0006 | 0.649 |
| 127 | 12.22 | 0.0892 | 0.2317 | 0.4643 | 0.0007 | 0.685 |
| 128 | 12.22 | 0.0961 | 0.2400 | 0.4788 | 0.0007 | 0.661 |
| 129 | 12.69 | 0.0775 | 0.2046 | 0.4096 | 0.0009 | 0.774 |
| 130 | 12.73 | 0.0789 | 0.2057 | 0.4112 | 0.0006 | 0.771 |
| 131 | 12.85 | 0.0691 | 0.1661 | 0.3274 | 0.0009 | 0.953 |
| 132 | 12.90 | 0.0658 | 0.1584 | 0.3133 | 0.0008 | 1.000 |
| 133 | 12.91 | 0.0656 | 0.1656 | 0.3318 | 0.0004 | 0.959 |
| 134 | 13.22 | 0.1201 | 0.3283 | 0.6595 | 0.0013 | 0.483 |
| 135 | 13.23 | 0.1775 | 0.4604 | 0.9158 | 0.0024 | 0.344 |
| 136 | 13.28 | 0.1336 | 0.3415 | 0.6828 | 0.0018 | 0.464 |
| 137 | 13.37 | 0.1269 | 0.3259 | 0.6544 | 0.0017 | 0.486 |
| 138 | 13.47 | 0.0852 | 0.2015 | 0.3964 | 0.0031 | 0.778 |
| 139 | 13.50 | 0.2200 | 0.6171 | 1.2427 | 0.0013 | 0.257 |
| 140 | 13.62 | 0.1337 | 0.3756 | 0.7556 | 0.0016 | 0.422 |
| 141 | 13.70 | 0.1475 | 0.3928 | 0.7925 | 0.0023 | 0.403 |
| 142 | 13.83 | 0.1809 | 0.5731 | 1.1691 | 0.0014 | 0.277 |
| 143 | 14.00 | 0.2003 | 0.6009 | 1.2297 | 0.0004 | 0.265 |
| 144 | 14.90 | 0.4277 | 0.8585 | 1.6282 | 0.0041 | 0.185 |
| 145 | 14.92 | 0.3697 | 0.9288 | 1.8530 | 0.0011 | 0.171 |
| 146 | 15.04 | 0.5069 | 1.0102 | 1.9129 | 0.0079 | 0.156 |
| 147 | 15.12 | 0.4661 | 0.9184 | 1.7375 | 0.0118 | 0.171 |
| 148 | 15.29 | 0.6173 | 1.4271 | 2.7783 | 0.0015 | 0.111 |
| 149 | 15.30 | 0.4166 | 1.0516 | 2.0977 | 0.0010 | 0.151 |
| 150 | 15.45 | 0.4585 | 0.9670 | 1.8632 | 0.0019 | 0.164 |
| 151 | 15.59 | 0.3516 | 0.8562 | 1.7042 | 0.0014 | 0.186 |
| 152 | 16.22 | 0.3000 | 0.6738 | 1.3535 | 0.0024 | 0.235 |
| 153 | 16.35 | 0.2839 | 0.6165 | 1.2241 | 0.0005 | 0.258 |
| 154 | 16.38 | 0.2791 | 0.5981 | 1.1780 | 0.0013 | 0.266 |
| 155 | 16.99 | 0.3601 | 0.8108 | 1.6030 | 0.0023 | 0.196 |
| 156 | 17.29 | 0.3310 | 0.7507 | 1.4793 | 0.0005 | 0.212 |
| 157 | 17.49 | 0.2626 | 0.6046 | 1.2072 | 0.0008 | 0.263 |
| 158 | 18.17 | 0.3160 | 0.7049 | 1.3926 | 0.0013 | 0.225 |
| 159 | 18.48 | 0.3266 | 0.6988 | 1.3710 | 0.0013 | 0.227 |
| 160 | 19.04 | 0.2442 | 0.5437 | 1.0811 | 0.0037 | 0.291 |
| 161 | 19.23 | 0.5219 | 1.0015 | 1.8911 | 0.0062 | 0.158 |
| 162 | 19.24 | 0.1986 | 0.4455 | 0.8880 | 0.0075 | 0.351 |
| 163 | 19.28 | 0.2011 | 0.4452 | 0.8863 | 0.0100 | 0.350 |
| 164 | 19.29 | 0.2059 | 0.4651 | 0.9306 | 0.0132 | 0.333 |
| 165 | 20.15 | 0.4605 | 0.9406 | 1.8103 | 0.0054 | 0.168 |
| 166 | 22.19 | 0.2545 | 0.4682 | 0.8740 | 0.0001 | 0.340 |
| 167 | 24.00 | 0.6526 | 1.0611 | 1.8832 | 0.0015 | 0.150 |
| 168 | 25.06 | 0.5413 | 0.8700 | 1.5277 | 0.0053 | 0.182 |
| 169 | 25.15 | 0.2659 | 0.4345 | 0.7715 | 0.0061 | 0.361 |
| 170 | 25.20 | 0.5177 | 0.7973 | 1.3793 | 0.0061 | 0.198 |
| 171 | 25.63 | 0.1761 | 0.3329 | 0.6109 | 0.0027 | 0.474 |
| 172 | 25.78 | 0.1447 | 0.2604 | 0.4721 | 0.0015 | 0.608 |
| 173 | 25.89 | 0.5440 | 0.7859 | 1.3309 | 0.0145 | 0.199 |
| 174 | 25.93 | 0.5336 | 0.7598 | 1.2796 | 0.0095 | 0.207 |
| 175 | 26.10 | 0.5554 | 0.7958 | 1.3416 | 0.0103 | 0.197 |
| 176 | 26.87 | 0.2796 | 0.3886 | 0.6475 | 0.0091 | 0.400 |
| 177 | 27.00 | 0.2750 | 0.3788 | 0.6289 | 0.0031 | 0.417 |
| 178 | 27.21 | 0.2337 | 0.3405 | 0.5755 | 0.0039 | 0.462 |
| 179 | 27.87 | 0.1621 | 0.2498 | 0.4285 | 0.0180 | 0.594 |
| 180 | 27.97 | 0.1494 | 0.2182 | 0.3680 | 0.0149 | 0.683 |

Over the whole mesh at 300 K, with the branches numbered by frequency and the means weighted by heat capacity:

| Branch | Mean THz | Heat capacity (kJ/(m³ K)) | Mean speed (km/s) | Mean width (THz) | Particle conductivity (mW/(m K)) |
| --- | --- | --- | --- | --- | --- |
| 1 | 1.67 | 18.5 | 3.205 | 0.7938 | 122.3 |
| 2 | 2.06 | 18.4 | 2.503 | 0.2182 | 136.0 |
| 3 | 2.30 | 18.4 | 1.729 | 0.2568 | 83.6 |
| 4 | 2.53 | 18.5 | 2.399 | 0.2749 | 70.1 |
| 5 | 2.73 | 18.5 | 2.110 | 0.1909 | 57.6 |
| 6 | 2.88 | 18.4 | 2.004 | 0.1692 | 52.0 |
| 7 | 3.03 | 18.4 | 1.759 | 0.2557 | 19.9 |
| 8 | 3.15 | 18.4 | 1.754 | 0.2942 | 17.2 |
| 9 | 3.29 | 18.3 | 1.566 | 0.3593 | 15.2 |
| 10 | 3.43 | 18.3 | 1.274 | 0.3031 | 10.5 |
| 11 | 3.56 | 18.3 | 1.146 | 0.2761 | 8.0 |
| 12 | 3.70 | 18.2 | 0.790 | 0.2185 | 5.4 |
| 13 | 3.81 | 18.2 | 1.228 | 0.3038 | 6.9 |
| 14 | 3.99 | 18.1 | 1.051 | 0.3378 | 4.6 |
| 15 | 4.17 | 18.1 | 1.192 | 0.3060 | 7.9 |
| 16 | 4.31 | 18.0 | 1.094 | 0.3045 | 6.0 |
| 17 | 4.42 | 18.0 | 0.949 | 0.2327 | 5.2 |
| 18 | 4.51 | 18.0 | 0.914 | 0.1951 | 4.8 |
| 19 | 4.60 | 17.9 | 0.706 | 0.1816 | 3.4 |
| 20 | 4.66 | 17.9 | 0.618 | 0.1718 | 2.7 |
| 21 | 4.73 | 17.9 | 0.580 | 0.1455 | 2.8 |
| 22 | 4.80 | 17.9 | 0.542 | 0.1672 | 2.4 |
| 23 | 4.85 | 17.8 | 0.475 | 0.1402 | 2.3 |
| 24 | 4.90 | 17.8 | 0.426 | 0.1249 | 2.0 |
| 25 | 4.94 | 17.8 | 0.391 | 0.1178 | 1.8 |
| 26 | 4.98 | 17.8 | 0.385 | 0.1076 | 1.9 |
| 27 | 5.02 | 17.8 | 0.362 | 0.1061 | 1.4 |
| 28 | 5.06 | 17.8 | 0.333 | 0.1097 | 1.1 |
| 29 | 5.09 | 17.8 | 0.370 | 0.1064 | 1.6 |
| 30 | 5.13 | 17.7 | 0.267 | 0.1025 | 0.8 |
| 31 | 5.16 | 17.7 | 0.351 | 0.0993 | 1.8 |
| 32 | 5.20 | 17.7 | 0.303 | 0.0950 | 1.3 |
| 33 | 5.23 | 17.7 | 0.303 | 0.0907 | 1.4 |
| 34 | 5.26 | 17.7 | 0.286 | 0.0828 | 1.2 |
| 35 | 5.29 | 17.7 | 0.283 | 0.0752 | 1.4 |
| 36 | 5.32 | 17.7 | 0.311 | 0.0754 | 2.0 |
| 37 | 5.35 | 17.7 | 0.340 | 0.0786 | 2.0 |
| 38 | 5.38 | 17.6 | 0.332 | 0.0789 | 1.7 |
| 39 | 5.41 | 17.6 | 0.388 | 0.0881 | 2.2 |
| 40 | 5.44 | 17.6 | 0.472 | 0.0837 | 3.3 |
| 41 | 5.48 | 17.6 | 0.393 | 0.0786 | 2.5 |
| 42 | 5.52 | 17.6 | 0.454 | 0.0848 | 3.5 |
| 43 | 5.56 | 17.6 | 0.489 | 0.0905 | 4.2 |
| 44 | 5.59 | 17.6 | 0.487 | 0.1117 | 3.4 |
| 45 | 5.63 | 17.5 | 0.602 | 0.1019 | 4.7 |
| 46 | 5.67 | 17.5 | 0.588 | 0.0999 | 4.1 |
| 47 | 5.72 | 17.5 | 0.610 | 0.1013 | 5.3 |
| 48 | 5.76 | 17.5 | 0.564 | 0.1128 | 3.9 |
| 49 | 5.82 | 17.5 | 0.718 | 0.1214 | 6.7 |
| 50 | 5.89 | 17.4 | 0.721 | 0.1451 | 5.6 |
| 51 | 5.95 | 17.4 | 0.669 | 0.1275 | 5.5 |
| 52 | 6.01 | 17.4 | 0.882 | 0.1342 | 8.7 |
| 53 | 6.06 | 17.4 | 0.949 | 0.1389 | 8.9 |
| 54 | 6.12 | 17.3 | 0.993 | 0.1484 | 12.4 |
| 55 | 6.17 | 17.3 | 0.928 | 0.1490 | 9.3 |
| 56 | 6.22 | 17.3 | 0.679 | 0.1641 | 3.3 |
| 57 | 6.27 | 17.3 | 0.748 | 0.1760 | 4.3 |
| 58 | 6.33 | 17.2 | 0.607 | 0.1683 | 3.2 |
| 59 | 6.38 | 17.2 | 0.638 | 0.1873 | 3.0 |
| 60 | 6.43 | 17.2 | 0.653 | 0.1773 | 3.3 |
| 61 | 6.48 | 17.2 | 0.761 | 0.1692 | 4.6 |
| 62 | 6.53 | 17.1 | 0.682 | 0.1837 | 3.4 |
| 63 | 6.58 | 17.1 | 0.737 | 0.1729 | 3.6 |
| 64 | 6.63 | 17.1 | 0.746 | 0.1664 | 4.2 |
| 65 | 6.69 | 17.1 | 0.801 | 0.1498 | 5.0 |
| 66 | 6.74 | 17.0 | 0.758 | 0.1885 | 3.5 |
| 67 | 6.79 | 17.0 | 0.731 | 0.1840 | 4.0 |
| 68 | 6.84 | 17.0 | 0.749 | 0.1958 | 3.4 |
| 69 | 6.89 | 17.0 | 0.684 | 0.2014 | 2.8 |
| 70 | 6.96 | 16.9 | 0.817 | 0.2138 | 4.2 |
| 71 | 7.02 | 16.9 | 0.842 | 0.1998 | 4.9 |
| 72 | 7.08 | 16.9 | 0.904 | 0.2268 | 7.0 |
| 73 | 7.14 | 16.8 | 0.770 | 0.2284 | 3.0 |
| 74 | 7.21 | 16.8 | 0.930 | 0.2176 | 5.2 |
| 75 | 7.30 | 16.8 | 0.970 | 0.2115 | 6.5 |
| 76 | 7.36 | 16.7 | 0.836 | 0.2246 | 5.0 |
| 77 | 7.44 | 16.7 | 0.961 | 0.2222 | 5.6 |
| 78 | 7.53 | 16.6 | 0.954 | 0.2106 | 5.8 |
| 79 | 7.61 | 16.6 | 0.919 | 0.2181 | 5.6 |
| 80 | 7.70 | 16.6 | 0.826 | 0.2044 | 4.6 |
| 81 | 7.77 | 16.5 | 0.733 | 0.2158 | 3.3 |
| 82 | 7.87 | 16.5 | 0.957 | 0.2176 | 4.9 |
| 83 | 7.96 | 16.4 | 1.044 | 0.2289 | 6.1 |
| 84 | 8.08 | 16.3 | 0.985 | 0.2429 | 5.0 |
| 85 | 8.17 | 16.3 | 0.877 | 0.2361 | 3.7 |
| 86 | 8.25 | 16.3 | 1.033 | 0.2700 | 5.1 |
| 87 | 8.32 | 16.2 | 1.022 | 0.2475 | 5.3 |
| 88 | 8.40 | 16.2 | 1.002 | 0.2294 | 4.8 |
| 89 | 8.48 | 16.1 | 0.978 | 0.2306 | 5.0 |
| 90 | 8.55 | 16.1 | 0.900 | 0.2386 | 3.6 |
| 91 | 8.62 | 16.0 | 0.917 | 0.2526 | 3.8 |
| 92 | 8.72 | 16.0 | 0.860 | 0.2730 | 2.9 |
| 93 | 8.82 | 15.9 | 0.930 | 0.2649 | 4.4 |
| 94 | 8.95 | 15.9 | 0.839 | 0.2720 | 3.8 |
| 95 | 9.07 | 15.8 | 0.885 | 0.2720 | 3.1 |
| 96 | 9.16 | 15.7 | 0.896 | 0.2378 | 4.3 |
| 97 | 9.26 | 15.7 | 0.829 | 0.2168 | 3.4 |
| 98 | 9.34 | 15.6 | 0.900 | 0.2195 | 3.6 |
| 99 | 9.43 | 15.6 | 1.124 | 0.2234 | 6.2 |
| 100 | 9.53 | 15.5 | 1.252 | 0.2674 | 6.1 |
| 101 | 9.63 | 15.4 | 1.017 | 0.2459 | 4.0 |
| 102 | 9.70 | 15.4 | 1.052 | 0.2424 | 4.1 |
| 103 | 9.76 | 15.4 | 0.952 | 0.2241 | 3.9 |
| 104 | 9.83 | 15.3 | 0.988 | 0.2140 | 4.4 |
| 105 | 9.90 | 15.3 | 0.886 | 0.2224 | 3.4 |
| 106 | 9.96 | 15.2 | 0.790 | 0.2364 | 2.7 |
| 107 | 10.03 | 15.2 | 0.828 | 0.2129 | 3.2 |
| 108 | 10.13 | 15.1 | 0.888 | 0.2464 | 3.5 |
| 109 | 10.24 | 15.1 | 0.921 | 0.2705 | 3.4 |
| 110 | 10.39 | 15.0 | 1.243 | 0.2781 | 6.1 |
| 111 | 10.51 | 14.9 | 1.130 | 0.2970 | 4.4 |
| 112 | 10.64 | 14.8 | 1.195 | 0.2932 | 5.1 |
| 113 | 10.74 | 14.7 | 0.887 | 0.3280 | 2.5 |
| 114 | 10.85 | 14.7 | 1.038 | 0.3536 | 2.9 |
| 115 | 10.96 | 14.6 | 0.867 | 0.3178 | 2.8 |
| 116 | 11.06 | 14.5 | 0.993 | 0.3013 | 3.8 |
| 117 | 11.15 | 14.5 | 1.162 | 0.2982 | 6.0 |
| 118 | 11.28 | 14.4 | 1.117 | 0.3180 | 4.1 |
| 119 | 11.37 | 14.3 | 1.124 | 0.3187 | 4.1 |
| 120 | 11.46 | 14.3 | 1.050 | 0.3480 | 3.3 |
| 121 | 11.58 | 14.2 | 0.983 | 0.3608 | 2.7 |
| 122 | 11.70 | 14.1 | 1.089 | 0.3622 | 3.8 |
| 123 | 11.81 | 14.0 | 1.212 | 0.3288 | 4.4 |
| 124 | 11.95 | 14.0 | 1.213 | 0.3034 | 4.2 |
| 125 | 12.08 | 13.9 | 1.050 | 0.2863 | 3.5 |
| 126 | 12.18 | 13.8 | 0.971 | 0.2884 | 3.7 |
| 127 | 12.30 | 13.7 | 0.942 | 0.2783 | 2.9 |
| 128 | 12.38 | 13.7 | 1.030 | 0.2641 | 8.2 |
| 129 | 12.55 | 13.5 | 0.646 | 0.3055 | 1.3 |
| 130 | 12.64 | 13.5 | 0.675 | 0.2527 | 2.2 |
| 131 | 12.82 | 13.4 | 0.732 | 0.3864 | 1.2 |
| 132 | 12.95 | 13.3 | 0.634 | 0.4233 | 1.0 |
| 133 | 13.12 | 13.2 | 0.440 | 0.4071 | 0.4 |
| 134 | 13.21 | 13.1 | 0.304 | 0.3838 | 0.2 |
| 135 | 13.31 | 13.0 | 0.397 | 0.3362 | 0.4 |
| 136 | 13.39 | 13.0 | 0.367 | 0.3280 | 0.5 |
| 137 | 13.46 | 12.9 | 0.333 | 0.3061 | 0.4 |
| 138 | 13.54 | 12.9 | 0.338 | 0.2988 | 0.3 |
| 139 | 13.60 | 12.8 | 0.362 | 0.3054 | 0.3 |
| 140 | 13.67 | 12.8 | 0.422 | 0.3601 | 0.5 |
| 141 | 13.74 | 12.7 | 0.446 | 0.3801 | 0.4 |
| 142 | 13.85 | 12.7 | 0.463 | 0.4191 | 0.4 |
| 143 | 14.11 | 12.5 | 0.892 | 0.5380 | 1.1 |
| 144 | 14.58 | 12.1 | 0.736 | 0.9532 | 0.5 |
| 145 | 14.82 | 12.0 | 0.452 | 0.8082 | 0.2 |
| 146 | 14.93 | 11.9 | 0.357 | 0.8837 | 0.1 |
| 147 | 15.04 | 11.8 | 0.469 | 0.8956 | 0.2 |
| 148 | 15.17 | 11.7 | 0.517 | 0.9764 | 0.3 |
| 149 | 15.29 | 11.7 | 0.510 | 0.9536 | 0.2 |
| 150 | 15.46 | 11.5 | 0.795 | 0.8208 | 0.7 |
| 151 | 15.70 | 11.4 | 1.129 | 0.8274 | 1.4 |
| 152 | 15.88 | 11.2 | 0.782 | 1.0452 | 0.6 |
| 153 | 16.19 | 11.0 | 1.077 | 0.9330 | 1.0 |
| 154 | 16.58 | 10.8 | 1.565 | 0.8759 | 2.4 |
| 155 | 16.94 | 10.5 | 1.443 | 0.8310 | 1.8 |
| 156 | 17.42 | 10.2 | 1.571 | 0.8746 | 1.9 |
| 157 | 18.00 | 9.8 | 1.576 | 0.8308 | 2.0 |
| 158 | 18.35 | 9.6 | 1.603 | 0.7283 | 2.3 |
| 159 | 18.84 | 9.3 | 1.278 | 0.7536 | 1.7 |
| 160 | 19.03 | 9.1 | 1.209 | 0.5458 | 1.8 |
| 161 | 19.13 | 9.1 | 0.733 | 0.5602 | 0.6 |
| 162 | 19.28 | 9.0 | 0.518 | 0.6394 | 0.3 |
| 163 | 19.51 | 8.8 | 0.330 | 0.5836 | 0.1 |
| 164 | 20.13 | 8.4 | 0.843 | 0.9174 | 0.4 |
| 165 | 20.55 | 8.2 | 1.615 | 0.9107 | 3.4 |
| 166 | 23.83 | 6.3 | 3.192 | 0.4755 | 11.8 |
| 167 | 24.48 | 6.0 | 2.561 | 0.4429 | 7.0 |
| 168 | 25.06 | 5.7 | 0.884 | 0.7395 | 0.9 |
| 169 | 25.19 | 5.6 | 1.032 | 0.7338 | 0.7 |
| 170 | 25.34 | 5.5 | 1.281 | 0.7095 | 1.3 |
| 171 | 25.70 | 5.4 | 1.348 | 0.5756 | 2.0 |
| 172 | 25.91 | 5.3 | 0.687 | 0.7007 | 0.3 |
| 173 | 26.02 | 5.2 | 0.876 | 0.6529 | 0.9 |
| 174 | 26.19 | 5.1 | 0.862 | 0.5481 | 0.7 |
| 175 | 26.63 | 4.9 | 0.994 | 0.4904 | 3.2 |
| 176 | 26.82 | 4.9 | 0.650 | 0.4419 | 0.3 |
| 177 | 27.00 | 4.8 | 0.812 | 0.4210 | 0.6 |
| 178 | 27.47 | 4.6 | 1.484 | 0.2775 | 5.4 |
| 179 | 27.80 | 4.4 | 0.722 | 0.2445 | 0.7 |
| 180 | 28.08 | 4.3 | 0.322 | 0.2501 | 0.1 |

The heat capacity comes to 2.64 MJ/(m³ K), and the last column to 1.14 W/(m K). The mean mode moves at 0.88 km/s and has a width of 0.28 THz, against a mean spacing between branches of 28.16/180 = 0.16 THz. Weighted by the particle conductivity, the median speed is 2.36 km/s, the median lifetime 1.4 ps and the median mean free path 2.5 nm.

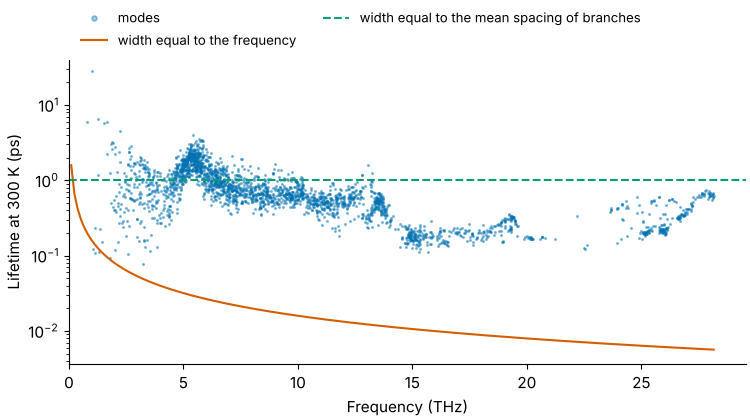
The lifetimes at 300 K of 2,500 modes of S14, picked at random from the mesh's distinct wave vectors. Modes below the dashed line overlap their neighbours, as do some above it where branches crowd. Below the solid line a mode would hardly oscillate, and 3 of those drawn lie there.

### The conductivity

Conductivities are in W/(m K). x, y and z are the Cartesian axes in which the conventional cell's unit vectors are a = (−1.000, 0.000, 0.000), b = (0.000, 1.000, 0.000), c = (0.000, 0.000, −1.000).

| T (K) | xx | yy | zz | yz | xz | xy | Mean as particles | Mean between branches | Mean in total | Width ÷ frequency, capped at 100%, mean by heat capacity |
| --- | --- | --- | --- | --- | --- | --- | --- | --- | --- | --- |
| 50 | 8.092 | 3.871 | 9.906 | 0.000 | −1.051 | 0.000 | 7.182 | 0.107 | 7.289 | 0.9% |
| 100 | 4.035 | 2.850 | 3.840 | 0.000 | −0.243 | 0.000 | 3.017 | 0.558 | 3.575 | 1.3% |
| 150 | 3.343 | 2.649 | 3.082 | 0.000 | −0.144 | 0.000 | 2.082 | 0.942 | 3.025 | 1.9% |
| 200 | 3.025 | 2.532 | 2.846 | 0.000 | −0.111 | 0.000 | 1.621 | 1.180 | 2.801 | 2.5% |
| 300 | 2.661 | 2.356 | 2.646 | 0.000 | −0.085 | 0.000 | 1.143 | 1.411 | 2.554 | 3.7% |
| 400 | 2.432 | 2.218 | 2.530 | 0.000 | −0.073 | 0.000 | 0.890 | 1.504 | 2.393 | 4.9% |
| 500 | 2.266 | 2.107 | 2.445 | 0.000 | −0.065 | 0.000 | 0.729 | 1.544 | 2.273 | 6.0% |
| 600 | 2.141 | 2.016 | 2.378 | 0.000 | −0.059 | 0.000 | 0.617 | 1.561 | 2.178 | 7.1% |
| 750 | 2.001 | 1.910 | 2.300 | 0.000 | −0.054 | 0.000 | 0.501 | 1.570 | 2.070 | 8.8% |
| 900 | 1.898 | 1.831 | 2.242 | 0.000 | −0.051 | 0.000 | 0.421 | 1.569 | 1.990 | 10.5% |

At 300 K the principal values are 2.36, 2.57 and 2.74, and the terms between branches give 55% of the mean. From 300 to 600 K the mean goes as T to the power −0.23, where particles with a classical heat capacity would give −1. The value at 50 K hangs on few modes, and is the least sure.

With the heat capacity C, the mean conductivity gives the diffusivity κ/C, which sets how fast a change of temperature spreads, and the effusivity √(κC), which sets how much heat a surface takes up.

| T (K) | κ (W/(m K)) | C (MJ/(m³ K)) | Diffusivity (mm²/s) | Effusivity (W √s/(m² K)) |
| --- | --- | --- | --- | --- |
| 100 | 3.58 | 1.10 | 3.25 | 1980 |
| 300 | 2.55 | 2.64 | 0.968 | 2600 |
| 600 | 2.18 | 3.14 | 0.694 | 2610 |

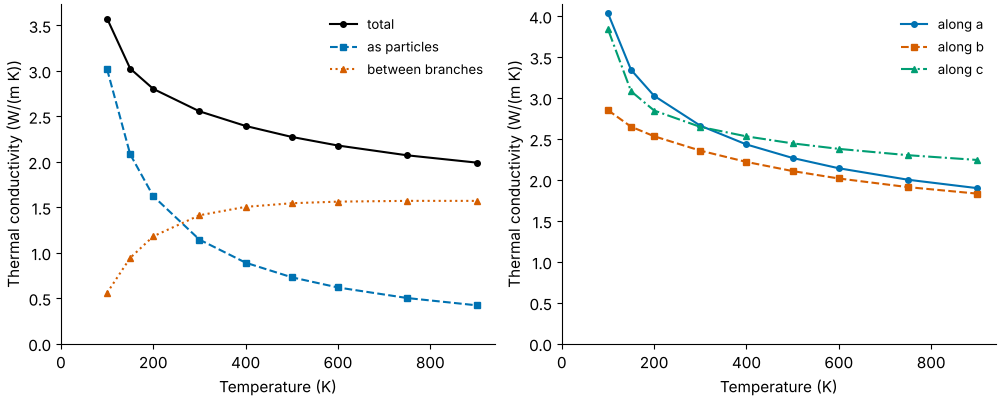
The lattice's thermal conductivity of S14, from the first run (on a mesh, with Lorentzian lines), as the mean over directions with its two parts (left), and in total along the conventional cell's axes (right).

### Which phonons carry it

| Frequency (THz) | Particle conductivity at 300 K (mW/(m K)) |
| --- | --- |
| 0.00 to 1.41 | 233.4 |
| 1.41 to 2.82 | 247.9 |
| 2.82 to 4.22 | 134.2 |
| 4.22 to 5.63 | 77.5 |
| 5.63 to 7.04 | 136.0 |
| 7.04 to 8.45 | 84.0 |
| 8.45 to 9.86 | 64.9 |
| 9.86 to 11.27 | 50.2 |
| 11.27 to 12.67 | 47.2 |
| 12.67 to 14.08 | 7.7 |
| 14.08 to 15.49 | 2.7 |
| 15.49 to 16.90 | 6.1 |
| 16.90 to 18.31 | 6.1 |
| 18.31 to 19.72 | 5.7 |
| 19.72 to 21.12 | 3.4 |
| 21.12 to 22.53 | 1.3 |
| 22.53 to 23.94 | 8.0 |
| 23.94 to 25.35 | 11.9 |
| 25.35 to 26.76 | 8.2 |
| 26.76 to 28.16 | 7.0 |

| Mean free path up to (nm) | Share of the particle conductivity |
| --- | --- |
| 0.24 | 0.9% |
| 0.48 | 5.3% |
| 0.96 | 22.1% |
| 1.9 | 44.3% |
| 3.9 | 57.7% |
| 7.7 | 67.9% |
| 15 | 78.2% |
| 31 | 84.7% |
| 62 | 86.3% |

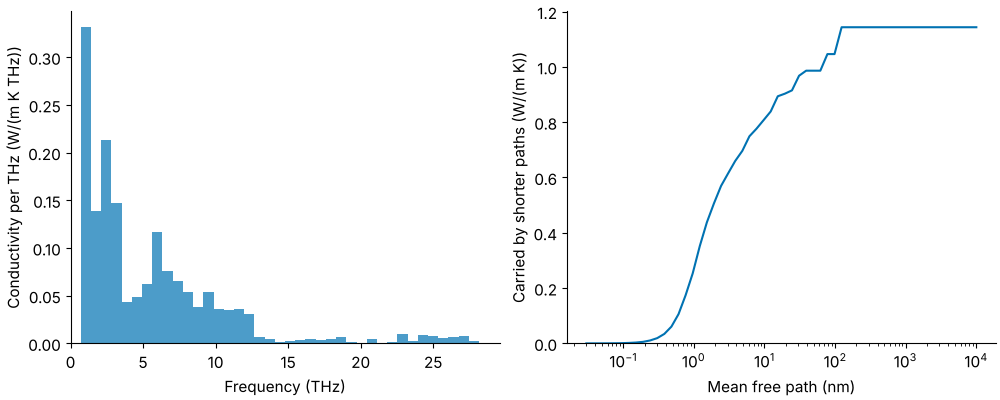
Which phonons of S14 carry the particle part of the conductivity at 300 K, by frequency (left) and accumulated over mean free path (right). Half of it comes from under 3.4 THz, and half from paths shorter than 2.5 nm.

Walls a distance L apart add a rate of about v/L to each mode. This is the mean conductivity with them, taking the terms between branches as unchanged, beside that of an isotopically pure crystal.

| T (K) | Large crystal | L = 10 nm | L = 30 nm | L = 100 nm | L = 1,000 nm | No isotopes |
| --- | --- | --- | --- | --- | --- | --- |
| 100 | 3.58 | 1.57 | 2.06 | 2.57 | 3.31 | 3.61 |
| 300 | 2.55 | 2.17 | 2.31 | 2.43 | 2.54 | 2.56 |
| 600 | 2.18 | 2.04 | 2.10 | 2.14 | 2.17 | 2.18 |

### Convergence

At 300 K, as means over directions in W/(m K):

| Run | Wave vectors | Range of the constants (Å) | As particles | Between branches | Total |
| --- | --- | --- | --- | --- | --- |
| Main | 108 | 5.08 | 1.143 | 1.411 | 2.554 |
| Coarser mesh | 40 | 5.08 | 0.724 | 1.472 | 2.196 |
| Coarser mesh and shorter range | 40 | 4.16 | 0.688 | 1.473 | 2.161 |

The bar below also uses the test against r²SCAN+rVV10 that was made for the thermal expansion, in which the potential's harmonic forces were 0.99 times DFT's, and its anharmonic ones 0.98 times.

The runs' differences give an error bar on the mean at 300 K. Where the finer mesh gives more, what a mesh misses is taken to go as its spacing. The particle part goes as the harmonic constants to the power 3.5, over the square of the cubic ones, and the coherence roughly as the root of the harmonic ones. Scaling each set to match DFT's forces gives the last two rows.

| Source | Arithmetic | Change (W/(m K)) |
| --- | --- | --- |
| Mesh, carried on to an endless one | (2.554 − 2.196)/(∛(108/40) − 1) | 0.912 |
| Range of the constants | 2.161 − 2.196 | −0.035 |
| The potential against DFT, in the particle part | 1.143 × (0.98²/0.99^3.5 − 1) | −0.006 |
| The potential against DFT, in the coherence | 1.411 × (1/√0.99 − 1) | 0.007 |

The root of the sum of their squares is 0.913 W/(m K).

A finite mesh misses the longest sound waves, and relaxation times treat collisions that keep the crystal momentum as if they resisted the flow. Both tend to make the value too low, and leaving out four-phonon scattering and defects makes it too high.

## The polymorph's values

At 300 K the mean is 2.6 ± 0.9 W/(m K). That bar is the mean's alone, and covers the mesh and the range of the third-order constants, and the potential's difference from DFT. It doesn't cover the harmonic supercell's size, four-phonon scattering, the shift of frequencies with temperature or defects, which may matter more.

At 300 K S14 conducts 2.66, 2.36 and 2.65 W/(m K) along its conventional axes a, b and c. Half of its particle part comes from mean free paths under 2.5 nm, and grains of 30 nm would bring the mean down to 2.31 W/(m K).

In S14 a coarser mesh changes the value at 300 K by −14%, so it isn't converged to better than that. In S14 45% of the rms force at 600 K isn't harmonic, so its values at that temperature and above are rough. For Nb in S14 55% of the rms force isn't harmonic at 300 K, so that element's motion is rough from there. No separate long-range electric term is added to the phonons, so the splitting of longitudinal from transverse optical modes is missing at Γ and rough near it. The values are for a perfect crystal, and assume that the phase survives at each temperature.


